# Charges and bonding: Ba4Ti3Si3, polymorph S13 (part 2 of 2)

Calculated with VASP (r²SCAN+rVV10 and r²SCAN).

Ba4Ti3Si3 is treated as an alloy, with no charges.

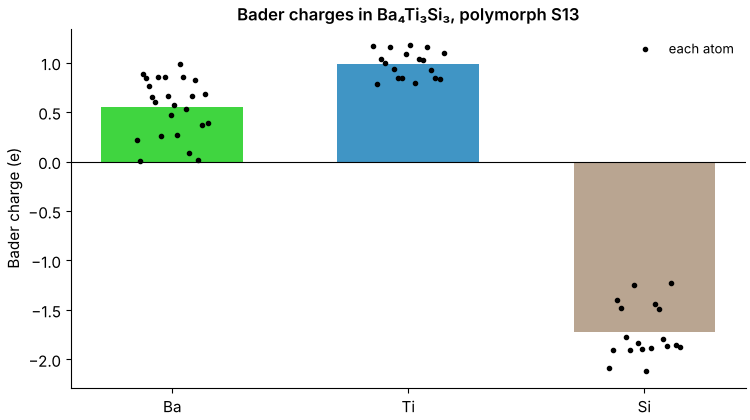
The Bader charge of each atom (dots) and each element's mean (bars).

Neighbours are pairs with no third atom in the sphere that they span, and within 1.2 times either atom's nearest distance, with each distance scaled by the two covalent radii. A contact with under a fifth of the density of the densest one between the same elements is left out, as is one whose line dips twice. Along each pair's straight line the density of all electrons was interpolated, and its least value found. That lies close to the bond critical point of an unbent bond. It is low where closed shells touch, and higher where electrons are shared. Its place divides the distance into two radii.

| Pair | Distance (Å) | In the cell | Least density (e/Å³) | First radius (Å) | Second radius (Å) |
| --- | --- | --- | --- | --- | --- |
| Si3–Si7 | 2.403 | 1 | 0.455 | 1.15 | 1.25 |
| Si4–Si7 | 2.413 | 1 | 0.450 | 1.13 | 1.28 |
| Si12–Si16 | 2.429 | 1 | 0.439 | 1.17 | 1.26 |
| Si13–Si16 | 2.448 | 1 | 0.434 | 1.20 | 1.25 |
| Ti9–Si6 | 2.537 | 1 | 0.327 | 1.22 | 1.32 |
| Ti18–Si15 | 2.545 | 1 | 0.324 | 1.20 | 1.35 |
| Ti4–Si3 | 2.552 | 1 | 0.326 | 1.20 | 1.35 |
| Ti2–Si17 | 2.555 | 1 | 0.319 | 1.20 | 1.35 |
| Ti6–Si9 | 2.560 | 1 | 0.313 | 1.20 | 1.36 |
| Ti11–Si8 | 2.560 | 1 | 0.314 | 1.20 | 1.36 |
| Ti17–Si11 | 2.563 | 1 | 0.319 | 1.20 | 1.36 |
| Ti13–Si15 | 2.567 | 1 | 0.327 | 1.21 | 1.36 |
| Ti1–Si3 | 2.571 | 1 | 0.313 | 1.21 | 1.36 |
| Ti13–Si12 | 2.571 | 1 | 0.314 | 1.21 | 1.36 |
| Ti7–Si8 | 2.576 | 1 | 0.312 | 1.21 | 1.37 |
| Ti15–Si18 | 2.578 | 1 | 0.302 | 1.21 | 1.37 |
| Ti3–Si7 | 2.584 | 1 | 0.317 | 1.21 | 1.37 |
| Ti8–Si14 | 2.587 | 1 | 0.309 | 1.22 | 1.37 |
| Ti10–Si12 | 2.592 | 1 | 0.300 | 1.22 | 1.37 |
| Ti16–Si14 | 2.592 | 1 | 0.301 | 1.22 | 1.37 |
| Ti17–Si5 | 2.592 | 1 | 0.306 | 1.22 | 1.37 |
| Ti2–Si3 | 2.593 | 1 | 0.301 | 1.19 | 1.40 |
| Ti8–Si2 | 2.593 | 1 | 0.304 | 1.22 | 1.37 |
| Ti16–Si17 | 2.593 | 1 | 0.301 | 1.22 | 1.37 |
| Ti2–Si2 | 2.597 | 1 | 0.301 | 1.22 | 1.38 |
| Ti7–Si5 | 2.597 | 1 | 0.300 | 1.22 | 1.38 |
| Ti5–Si8 | 2.598 | 1 | 0.306 | 1.22 | 1.38 |
| Ti4–Si6 | 2.604 | 1 | 0.304 | 1.20 | 1.41 |
| Ti12–Si16 | 2.604 | 1 | 0.310 | 1.22 | 1.38 |
| Ti18–Si9 | 2.604 | 1 | 0.301 | 1.22 | 1.38 |
| Ti5–Si3 | 2.606 | 1 | 0.294 | 1.22 | 1.38 |
| Ti18–Si7 | 2.606 | 1 | 0.302 | 1.22 | 1.38 |
| Ti9–Si12 | 2.610 | 1 | 0.295 | 1.23 | 1.38 |
| Ti18–Si3 | 2.612 | 1 | 0.292 | 1.20 | 1.41 |
| Ti11–Si12 | 2.613 | 1 | 0.292 | 1.20 | 1.41 |
| Ti15–Si3 | 2.613 | 1 | 0.299 | 1.23 | 1.38 |
| Ti9–Si18 | 2.615 | 1 | 0.300 | 1.23 | 1.39 |
| Ti6–Si12 | 2.616 | 1 | 0.297 | 1.23 | 1.39 |
| Ti11–Si11 | 2.616 | 1 | 0.292 | 1.20 | 1.41 |
| Ti12–Si15 | 2.617 | 1 | 0.291 | 1.20 | 1.41 |
| Ti14–Si12 | 2.619 | 1 | 0.286 | 1.20 | 1.41 |
| Ti14–Si17 | 2.620 | 1 | 0.294 | 1.21 | 1.41 |
| Ti6–Si15 | 2.622 | 1 | 0.292 | 1.21 | 1.42 |
| Ti14–Si14 | 2.625 | 1 | 0.291 | 1.21 | 1.42 |
| Ti14–Si11 | 2.627 | 1 | 0.296 | 1.21 | 1.42 |
| Ti5–Si5 | 2.630 | 1 | 0.291 | 1.21 | 1.42 |
| Ti10–Si14 | 2.636 | 1 | 0.290 | 1.24 | 1.40 |
| Ti10–Si8 | 2.640 | 1 | 0.287 | 1.24 | 1.40 |
| Ti3–Si6 | 2.641 | 1 | 0.279 | 1.21 | 1.43 |
| Ti5–Si2 | 2.646 | 1 | 0.287 | 1.22 | 1.43 |
| Ti1–Si5 | 2.647 | 1 | 0.286 | 1.22 | 1.43 |
| Ti1–Si2 | 2.648 | 1 | 0.285 | 1.22 | 1.43 |
| Ti15–Si6 | 2.652 | 1 | 0.277 | 1.22 | 1.43 |
| Ti4–Si7 | 2.653 | 1 | 0.295 | 1.25 | 1.41 |
| Ti13–Si13 | 2.653 | 1 | 0.317 | 1.25 | 1.41 |
| Ti12–Si18 | 2.656 | 1 | 0.277 | 1.22 | 1.43 |
| Ti10–Si15 | 2.659 | 1 | 0.282 | 1.22 | 1.44 |
| Ti10–Si18 | 2.660 | 1 | 0.277 | 1.22 | 1.44 |
| Ti12–Si11 | 2.664 | 1 | 0.281 | 1.23 | 1.44 |
| Ti1–Si17 | 2.668 | 1 | 0.277 | 1.23 | 1.44 |
| Ti10–Si11 | 2.669 | 1 | 0.274 | 1.23 | 1.44 |
| Ti17–Si8 | 2.669 | 1 | 0.276 | 1.23 | 1.44 |
| Ti3–Si2 | 2.671 | 1 | 0.279 | 1.23 | 1.44 |
| Ti8–Si17 | 2.671 | 1 | 0.274 | 1.23 | 1.44 |
| Ti6–Si14 | 2.674 | 1 | 0.277 | 1.23 | 1.44 |
| Ti4–Si4 | 2.675 | 1 | 0.304 | 1.26 | 1.42 |
| Ti13–Si16 | 2.675 | 1 | 0.280 | 1.23 | 1.44 |
| Ti4–Si18 | 2.678 | 1 | 0.269 | 1.23 | 1.45 |
| Ti12–Si12 | 2.679 | 1 | 0.258 | 1.23 | 1.45 |
| Ti3–Si3 | 2.682 | 1 | 0.258 | 1.23 | 1.45 |
| Ti3–Si9 | 2.682 | 1 | 0.266 | 1.23 | 1.45 |
| Ti16–Si15 | 2.685 | 1 | 0.272 | 1.24 | 1.45 |
| Ti7–Si6 | 2.686 | 1 | 0.270 | 1.24 | 1.45 |
| Ti9–Si16 | 2.687 | 1 | 0.262 | 1.24 | 1.45 |
| Ti11–Si14 | 2.688 | 1 | 0.272 | 1.24 | 1.45 |
| Ti1–Si9 | 2.690 | 1 | 0.267 | 1.24 | 1.45 |
| Ti2–Si5 | 2.691 | 1 | 0.273 | 1.24 | 1.45 |
| Ti5–Si6 | 2.699 | 1 | 0.261 | 1.24 | 1.46 |
| Ti1–Si6 | 2.703 | 1 | 0.265 | 1.24 | 1.46 |
| Ti15–Si5 | 2.703 | 1 | 0.266 | 1.22 | 1.49 |
| Ti8–Si9 | 2.711 | 1 | 0.262 | 1.22 | 1.49 |
| Ti17–Si18 | 2.712 | 1 | 0.261 | 1.22 | 1.49 |
| Ti14–Si15 | 2.713 | 1 | 0.254 | 1.25 | 1.47 |
| Ti13–Si9 | 2.716 | 1 | 0.248 | 1.22 | 1.49 |
| Ti14–Si9 | 2.725 | 1 | 0.251 | 1.25 | 1.47 |
| Ti18–Si17 | 2.745 | 1 | 0.246 | 1.24 | 1.51 |
| Ti5–Si18 | 2.751 | 1 | 0.241 | 1.24 | 1.51 |
| Ti16–Si11 | 2.759 | 1 | 0.235 | 1.24 | 1.52 |
| Ti7–Si2 | 2.764 | 1 | 0.235 | 1.24 | 1.52 |
| Ti9–Si8 | 2.789 | 1 | 0.233 | 1.26 | 1.53 |
| Ti16–Ti6 | 2.735 | 1 | 0.228 | 1.34 | 1.39 |
| Ti4–Ti5 | 2.751 | 1 | 0.230 | 1.40 | 1.35 |
| Ti15–Ti7 | 2.758 | 1 | 0.220 | 1.41 | 1.35 |
| Ti13–Ti14 | 2.766 | 1 | 0.230 | 1.41 | 1.36 |
| Ti11–Ti12 | 2.773 | 1 | 0.219 | 1.39 | 1.39 |
| Ti2–Ti3 | 2.779 | 1 | 0.219 | 1.39 | 1.39 |
| Ti6–Ti8 | 2.824 | 1 | 0.217 | 1.41 | 1.41 |
| Ti15–Ti17 | 2.829 | 1 | 0.213 | 1.41 | 1.41 |
| Ti3–Ti8 | 2.838 | 1 | 0.201 | 1.45 | 1.39 |
| Ti12–Ti17 | 2.859 | 1 | 0.199 | 1.46 | 1.40 |
| Ti16–Ti18 | 2.900 | 1 | 0.196 | 1.48 | 1.42 |
| Ti3–Ti5 | 2.916 | 1 | 0.198 | 1.46 | 1.46 |
| Ti12–Ti14 | 2.947 | 1 | 0.195 | 1.47 | 1.47 |
| Ti14–Ti8 | 2.948 | 1 | 0.202 | 1.47 | 1.47 |
| Ti17–Ti5 | 2.953 | 1 | 0.204 | 1.48 | 1.48 |
| Ti1–Ti3 | 2.954 | 1 | 0.200 | 1.48 | 1.48 |
| Ti1–Ti8 | 2.962 | 1 | 0.203 | 1.48 | 1.48 |
| Ti11–Ti9 | 2.965 | 1 | 0.189 | 1.48 | 1.48 |
| Ti1–Ti7 | 2.966 | 1 | 0.193 | 1.45 | 1.51 |
| Ti10–Ti12 | 2.966 | 1 | 0.202 | 1.48 | 1.48 |
| Ti7–Ti9 | 2.970 | 1 | 0.185 | 1.51 | 1.46 |
| Ti10–Ti17 | 2.994 | 1 | 0.200 | 1.50 | 1.50 |
| Ti18–Ti2 | 3.002 | 1 | 0.187 | 1.50 | 1.50 |
| Ti12–Ti13 | 3.014 | 1 | 0.212 | 1.51 | 1.51 |
| Ti11–Ti7 | 3.020 | 1 | 0.181 | 1.51 | 1.51 |
| Ti5–Ti7 | 3.022 | 1 | 0.187 | 1.51 | 1.51 |
| Ti10–Ti16 | 3.022 | 1 | 0.186 | 1.48 | 1.54 |
| Ti16–Ti2 | 3.025 | 1 | 0.180 | 1.51 | 1.51 |
| Ti3–Ti4 | 3.031 | 1 | 0.209 | 1.52 | 1.52 |
| Ti10–Ti9 | 3.032 | 1 | 0.194 | 1.52 | 1.52 |
| Ti11–Ti14 | 3.050 | 1 | 0.195 | 1.52 | 1.52 |
| Ti2–Ti5 | 3.054 | 1 | 0.196 | 1.53 | 1.53 |
| Ti14–Ti16 | 3.059 | 1 | 0.183 | 1.53 | 1.53 |
| Ti1–Ti18 | 3.067 | 1 | 0.186 | 1.53 | 1.53 |
| Ti14–Ti18 | 3.067 | 1 | 0.181 | 1.53 | 1.53 |
| Ti10–Ti6 | 3.119 | 1 | 0.191 | 1.56 | 1.56 |
| Ti3–Ti6 | 3.122 | 1 | 0.153 | 1.53 | 1.59 |
| Ti12–Ti15 | 3.128 | 1 | 0.152 | 1.53 | 1.60 |
| Ti1–Ti15 | 3.152 | 1 | 0.189 | 1.58 | 1.58 |
| Ti11–Ti17 | 3.161 | 1 | 0.174 | 1.58 | 1.58 |
| Ti5–Ti9 | 3.167 | 1 | 0.170 | 1.58 | 1.58 |
| Ti16–Ti8 | 3.193 | 1 | 0.170 | 1.63 | 1.56 |
| Ti15–Ti9 | 3.195 | 1 | 0.153 | 1.57 | 1.63 |
| Ti2–Ti8 | 3.203 | 1 | 0.173 | 1.60 | 1.60 |
| Ti18–Ti6 | 3.216 | 1 | 0.157 | 1.64 | 1.58 |
| Ti10–Ti11 | 3.227 | 1 | 0.178 | 1.65 | 1.58 |
| Ti14–Ti6 | 3.228 | 1 | 0.175 | 1.58 | 1.65 |
| Ti17–Ti7 | 3.239 | 1 | 0.168 | 1.59 | 1.65 |
| Ti15–Ti5 | 3.249 | 1 | 0.174 | 1.66 | 1.59 |
| Ti15–Ti4 | 3.268 | 1 | 0.174 | 1.57 | 1.70 |
| Ti1–Ti2 | 3.269 | 1 | 0.174 | 1.67 | 1.60 |
| Ti13–Ti18 | 3.297 | 1 | 0.168 | 1.65 | 1.65 |
| Ti18–Ti3 | 3.340 | 1 | 0.162 | 1.64 | 1.70 |
| Ti12–Ti9 | 3.343 | 1 | 0.161 | 1.70 | 1.64 |
| Ti4–Ti9 | 3.367 | 1 | 0.164 | 1.68 | 1.68 |
| Ba3–Si6 | 3.109 | 1 | 0.179 | 1.59 | 1.52 |
| Ba7–Si7 | 3.157 | 1 | 0.162 | 1.61 | 1.55 |
| Ba3–Si7 | 3.188 | 1 | 0.158 | 1.63 | 1.56 |
| Ba15–Si15 | 3.212 | 1 | 0.149 | 1.64 | 1.57 |
| Ba15–Si16 | 3.213 | 1 | 0.151 | 1.64 | 1.57 |
| Ba21–Si1 | 3.223 | 1 | 0.169 | 1.61 | 1.61 |
| Ba19–Si16 | 3.238 | 1 | 0.141 | 1.65 | 1.59 |
| Ba16–Si11 | 3.265 | 1 | 0.143 | 1.63 | 1.63 |
| Ba17–Si10 | 3.268 | 1 | 0.154 | 1.63 | 1.63 |
| Ba4–Si2 | 3.277 | 1 | 0.141 | 1.64 | 1.64 |
| Ba22–Si1 | 3.282 | 1 | 0.152 | 1.64 | 1.64 |
| Ba8–Si2 | 3.284 | 1 | 0.141 | 1.64 | 1.64 |
| Ba20–Si17 | 3.285 | 1 | 0.140 | 1.64 | 1.64 |
| Ba3–Si9 | 3.287 | 1 | 0.141 | 1.64 | 1.64 |
| Ba3–Si3 | 3.289 | 1 | 0.133 | 1.64 | 1.64 |
| Ba5–Si1 | 3.292 | 1 | 0.147 | 1.65 | 1.65 |
| Ba20–Si11 | 3.298 | 1 | 0.138 | 1.65 | 1.65 |
| Ba1–Si1 | 3.303 | 1 | 0.155 | 1.65 | 1.65 |
| Ba15–Si12 | 3.307 | 1 | 0.128 | 1.65 | 1.65 |
| Ba14–Si1 | 3.321 | 1 | 0.148 | 1.66 | 1.66 |
| Ba7–Si9 | 3.324 | 1 | 0.146 | 1.66 | 1.66 |
| Ba16–Si8 | 3.326 | 1 | 0.129 | 1.66 | 1.66 |
| Ba4–Si5 | 3.327 | 1 | 0.130 | 1.66 | 1.66 |
| Ba16–Si14 | 3.331 | 1 | 0.129 | 1.67 | 1.67 |
| Ba4–Si17 | 3.335 | 1 | 0.128 | 1.67 | 1.67 |
| Ba8–Si8 | 3.345 | 1 | 0.127 | 1.67 | 1.67 |
| Ba23–Si7 | 3.346 | 1 | 0.138 | 1.67 | 1.67 |
| Ba20–Si14 | 3.369 | 1 | 0.123 | 1.68 | 1.68 |
| Ba2–Si10 | 3.371 | 1 | 0.138 | 1.65 | 1.72 |
| Ba19–Si18 | 3.376 | 1 | 0.134 | 1.65 | 1.72 |
| Ba11–Si4 | 3.381 | 1 | 0.138 | 1.66 | 1.72 |
| Ba10–Si4 | 3.398 | 1 | 0.130 | 1.67 | 1.73 |
| Ba9–Si10 | 3.401 | 1 | 0.140 | 1.67 | 1.73 |
| Ba5–Si10 | 3.412 | 1 | 0.134 | 1.67 | 1.74 |
| Ba8–Si5 | 3.418 | 1 | 0.115 | 1.67 | 1.74 |
| Ba6–Si10 | 3.447 | 1 | 0.127 | 1.69 | 1.76 |
| Ba13–Si10 | 3.450 | 1 | 0.126 | 1.69 | 1.76 |
| Ba10–Si1 | 3.453 | 1 | 0.124 | 1.69 | 1.76 |
| Ba23–Si13 | 3.454 | 1 | 0.116 | 1.69 | 1.76 |
| Ba11–Si16 | 3.461 | 1 | 0.118 | 1.70 | 1.77 |
| Ba15–Si18 | 3.465 | 1 | 0.109 | 1.70 | 1.77 |
| Ba10–Si10 | 3.471 | 1 | 0.117 | 1.70 | 1.77 |
| Ba13–Si13 | 3.478 | 1 | 0.117 | 1.70 | 1.77 |
| Ba3–Si4 | 3.535 | 1 | 0.106 | 1.73 | 1.80 |
| Ba6–Si1 | 3.535 | 1 | 0.118 | 1.70 | 1.84 |
| Ba22–Si13 | 3.574 | 1 | 0.104 | 1.75 | 1.82 |
| Ba5–Si4 | 3.590 | 1 | 0.106 | 1.72 | 1.87 |
| Ba19–Si4 | 3.607 | 1 | 0.098 | 1.73 | 1.88 |
| Ba7–Si4 | 3.698 | 1 | 0.090 | 1.78 | 1.92 |
| Ba23–Si10 | 3.709 | 1 | 0.095 | 1.78 | 1.93 |
| Ba15–Si13 | 3.723 | 1 | 0.079 | 1.79 | 1.94 |
| Ba23–Si4 | 3.743 | 1 | 0.088 | 1.80 | 1.95 |
| Ba19–Si13 | 3.773 | 1 | 0.078 | 1.81 | 1.96 |
| Ba7–Si13 | 3.797 | 1 | 0.083 | 1.78 | 2.01 |
| Ba11–Ti4 | 3.288 | 1 | 0.101 | 1.81 | 1.48 |
| Ba12–Ti2 | 3.327 | 1 | 0.090 | 1.83 | 1.50 |
| Ba24–Ti11 | 3.381 | 1 | 0.089 | 1.86 | 1.52 |
| Ba19–Ti4 | 3.414 | 1 | 0.085 | 1.84 | 1.57 |
| Ba24–Ti17 | 3.460 | 1 | 0.087 | 1.90 | 1.56 |
| Ba24–Ti7 | 3.482 | 1 | 0.093 | 1.88 | 1.60 |
| Ba7–Ti13 | 3.493 | 1 | 0.080 | 1.89 | 1.61 |
| Ba12–Ti8 | 3.557 | 1 | 0.084 | 1.92 | 1.64 |
| Ba12–Ti16 | 3.558 | 1 | 0.091 | 1.89 | 1.67 |
| Ba23–Ti13 | 3.575 | 1 | 0.072 | 1.93 | 1.64 |
| Ba7–Ti6 | 3.583 | 1 | 0.083 | 1.90 | 1.68 |
| Ba3–Ti1 | 3.603 | 1 | 0.087 | 1.87 | 1.73 |
| Ba20–Ti14 | 3.631 | 1 | 0.081 | 1.85 | 1.78 |
| Ba8–Ti5 | 3.658 | 1 | 0.077 | 1.87 | 1.79 |
| Ba3–Ti15 | 3.663 | 1 | 0.092 | 1.87 | 1.79 |
| Ba19–Ti15 | 3.705 | 1 | 0.079 | 1.93 | 1.78 |
| Ba15–Ti10 | 3.707 | 1 | 0.079 | 1.89 | 1.82 |
| Ba3–Ti18 | 3.710 | 1 | 0.092 | 1.85 | 1.85 |
| Ba15–Ti6 | 3.731 | 1 | 0.086 | 1.90 | 1.83 |
| Ba15–Ti9 | 3.771 | 1 | 0.084 | 1.89 | 1.89 |
| Ba20–Ti8 | 3.780 | 1 | 0.082 | 1.89 | 1.89 |
| Ba4–Ti1 | 3.791 | 1 | 0.072 | 1.86 | 1.93 |
| Ba16–Ti10 | 3.814 | 1 | 0.073 | 1.87 | 1.95 |
| Ba11–Ti9 | 3.833 | 1 | 0.071 | 1.92 | 1.92 |
| Ba8–Ti17 | 3.842 | 1 | 0.081 | 1.88 | 1.96 |
| Ba16–Ti17 | 3.930 | 1 | 0.082 | 1.89 | 2.04 |
| Ba4–Ti2 | 3.932 | 1 | 0.080 | 1.89 | 2.04 |
| Ba16–Ti16 | 3.934 | 1 | 0.076 | 1.89 | 2.05 |
| Ba8–Ti2 | 3.945 | 1 | 0.080 | 1.89 | 2.05 |
| Ba20–Ti11 | 3.949 | 1 | 0.079 | 1.90 | 2.05 |
| Ba4–Ti7 | 3.967 | 1 | 0.076 | 1.90 | 2.06 |
| Ba4–Ti8 | 3.987 | 1 | 0.079 | 1.87 | 2.11 |
| Ba16–Ti11 | 4.006 | 1 | 0.077 | 1.88 | 2.12 |
| Ba8–Ti7 | 4.051 | 1 | 0.075 | 1.90 | 2.15 |
| Ba20–Ti16 | 4.065 | 1 | 0.075 | 1.91 | 2.15 |
| Ba3–Ba7 | 3.574 | 1 | 0.073 | 1.79 | 1.79 |
| Ba15–Ba19 | 3.615 | 1 | 0.067 | 1.81 | 1.81 |
| Ba23–Ba7 | 3.650 | 1 | 0.069 | 1.82 | 1.82 |
| Ba11–Ba19 | 3.707 | 1 | 0.066 | 1.85 | 1.85 |
| Ba11–Ba3 | 3.734 | 1 | 0.059 | 1.87 | 1.87 |
| Ba23–Ba3 | 3.765 | 1 | 0.060 | 1.88 | 1.88 |
| Ba11–Ba22 | 3.774 | 1 | 0.058 | 1.89 | 1.89 |
| Ba10–Ba5 | 3.779 | 1 | 0.051 | 1.89 | 1.89 |
| Ba17–Ba23 | 3.784 | 1 | 0.052 | 1.89 | 1.89 |
| Ba5–Ba6 | 3.798 | 1 | 0.045 | 1.90 | 1.90 |
| Ba13–Ba22 | 3.821 | 1 | 0.050 | 1.91 | 1.91 |
| Ba1–Ba10 | 3.875 | 1 | 0.054 | 1.94 | 1.94 |
| Ba13–Ba9 | 3.927 | 1 | 0.044 | 1.96 | 1.96 |
| Ba13–Ba7 | 3.929 | 1 | 0.045 | 1.96 | 1.96 |
| Ba23–Ba5 | 3.960 | 1 | 0.042 | 1.98 | 1.98 |
| Ba10–Ba5 | 3.968 | 1 | 0.041 | 1.98 | 1.98 |
| Ba3–Ba5 | 3.971 | 1 | 0.045 | 2.03 | 1.95 |
| Ba10–Ba13 | 3.972 | 1 | 0.046 | 1.99 | 1.99 |
| Ba1–Ba21 | 3.979 | 1 | 0.047 | 1.99 | 1.99 |
| Ba2–Ba9 | 3.992 | 1 | 0.045 | 2.00 | 2.00 |
| Ba1–Ba5 | 4.002 | 1 | 0.051 | 2.00 | 2.00 |
| Ba15–Ba7 | 4.018 | 1 | 0.042 | 2.01 | 2.01 |
| Ba11–Ba19 | 4.039 | 1 | 0.059 | 2.02 | 2.02 |
| Ba13–Ba17 | 4.048 | 1 | 0.036 | 2.02 | 2.02 |
| Ba1–Ba22 | 4.050 | 1 | 0.042 | 2.02 | 2.02 |
| Ba14–Ba6 | 4.087 | 1 | 0.037 | 2.04 | 2.04 |
| Ba11–Ba15 | 4.088 | 1 | 0.043 | 2.04 | 2.04 |
| Ba13–Ba23 | 4.091 | 1 | 0.040 | 2.05 | 2.05 |
| Ba23–Ba7 | 4.094 | 1 | 0.057 | 2.05 | 2.05 |
| Ba21–Ba6 | 4.095 | 1 | 0.039 | 2.05 | 2.05 |
| Ba1–Ba14 | 4.106 | 1 | 0.044 | 2.05 | 2.05 |
| Ba1–Ba17 | 4.117 | 1 | 0.044 | 2.06 | 2.06 |
| Ba17–Ba22 | 4.125 | 1 | 0.038 | 2.06 | 2.06 |
| Ba13–Ba17 | 4.145 | 1 | 0.048 | 2.07 | 2.07 |
| Ba14–Ba22 | 4.150 | 1 | 0.037 | 2.08 | 2.08 |
| Ba10–Ba2 | 4.158 | 1 | 0.036 | 2.08 | 2.08 |
| Ba14–Ba21 | 4.169 | 1 | 0.043 | 2.08 | 2.08 |
| Ba19–Ba3 | 4.169 | 1 | 0.046 | 2.08 | 2.08 |
| Ba2–Ba6 | 4.173 | 1 | 0.038 | 2.09 | 2.09 |
| Ba24–Ba4 | 4.193 | 1 | 0.039 | 2.10 | 2.10 |
| Ba10–Ba7 | 4.197 | 1 | 0.041 | 2.10 | 2.10 |
| Ba16–Ba8 | 4.201 | 1 | 0.037 | 2.10 | 2.10 |
| Ba6–Ba9 | 4.202 | 1 | 0.035 | 2.10 | 2.10 |
| Ba1–Ba18 | 4.206 | 1 | 0.044 | 2.10 | 2.10 |
| Ba24–Ba8 | 4.209 | 1 | 0.041 | 2.10 | 2.10 |
| Ba14–Ba18 | 4.218 | 1 | 0.040 | 2.11 | 2.11 |
| Ba2–Ba21 | 4.223 | 1 | 0.041 | 2.11 | 2.11 |
| Ba15–Ba17 | 4.232 | 1 | 0.034 | 2.12 | 2.12 |
| Ba12–Ba8 | 4.235 | 1 | 0.040 | 2.12 | 2.12 |
| Ba21–Ba24 | 4.236 | 1 | 0.039 | 2.12 | 2.12 |
| Ba15–Ba23 | 4.239 | 1 | 0.039 | 2.12 | 2.12 |
| Ba12–Ba4 | 4.248 | 1 | 0.042 | 2.17 | 2.08 |
| Ba18–Ba2 | 4.257 | 1 | 0.040 | 2.13 | 2.13 |
| Ba20–Ba24 | 4.258 | 1 | 0.042 | 2.13 | 2.13 |
| Ba20–Ba4 | 4.261 | 1 | 0.039 | 2.13 | 2.13 |
| Ba16–Ba20 | 4.271 | 1 | 0.037 | 2.14 | 2.14 |
| Ba12–Ba16 | 4.283 | 1 | 0.036 | 2.14 | 2.14 |
| Ba4–Ba8 | 4.284 | 1 | 0.036 | 2.14 | 2.14 |
| Ba12–Ba20 | 4.304 | 1 | 0.040 | 2.15 | 2.15 |
| Ba18–Ba21 | 4.310 | 1 | 0.043 | 2.15 | 2.15 |
| Ba19–Ba22 | 4.312 | 1 | 0.042 | 2.11 | 2.20 |
| Ba17–Ba9 | 4.324 | 1 | 0.040 | 2.16 | 2.16 |
| Ba16–Ba24 | 4.327 | 1 | 0.038 | 2.16 | 2.16 |
| Ba16–Ba24 | 4.353 | 1 | 0.042 | 2.13 | 2.22 |
| Ba20–Ba21 | 4.353 | 1 | 0.036 | 2.13 | 2.22 |
| Ba16–Ba20 | 4.360 | 1 | 0.037 | 2.18 | 2.18 |
| Ba4–Ba8 | 4.376 | 1 | 0.038 | 2.19 | 2.19 |
| Ba24–Ba8 | 4.379 | 1 | 0.036 | 2.19 | 2.19 |
| Ba12–Ba4 | 4.384 | 1 | 0.037 | 2.19 | 2.19 |
| Ba1–Ba19 | 4.396 | 1 | 0.037 | 2.24 | 2.15 |
| Ba18–Ba9 | 4.396 | 1 | 0.036 | 2.20 | 2.20 |
| Ba1–Ba11 | 4.403 | 1 | 0.036 | 2.20 | 2.20 |
| Ba12–Ba20 | 4.411 | 1 | 0.034 | 2.21 | 2.21 |
| Ba1–Ba22 | 4.415 | 1 | 0.037 | 2.21 | 2.21 |
| Ba17–Ba18 | 4.434 | 1 | 0.040 | 2.22 | 2.22 |
| Ba18–Ba9 | 4.437 | 1 | 0.038 | 2.22 | 2.22 |
| Ba14–Ba9 | 4.448 | 1 | 0.035 | 2.22 | 2.22 |
| Ba14–Ba18 | 4.453 | 1 | 0.039 | 2.23 | 2.23 |
| Ba12–Ba14 | 4.479 | 1 | 0.031 | 2.24 | 2.24 |
| Ba2–Ba9 | 4.500 | 1 | 0.040 | 2.21 | 2.29 |
| Ba10–Ba23 | 4.500 | 1 | 0.034 | 2.25 | 2.25 |
| Ba13–Ba2 | 4.504 | 1 | 0.039 | 2.25 | 2.25 |
| Ba18–Ba22 | 4.512 | 1 | 0.041 | 2.21 | 2.30 |
| Ba21–Ba6 | 4.514 | 1 | 0.040 | 2.26 | 2.26 |
| Ba10–Ba21 | 4.516 | 1 | 0.043 | 2.21 | 2.30 |
| Ba16–Ba21 | 4.516 | 1 | 0.031 | 2.21 | 2.30 |
| Ba12–Ba18 | 4.533 | 1 | 0.032 | 2.27 | 2.27 |
| Ba14–Ba21 | 4.536 | 1 | 0.048 | 2.27 | 2.27 |

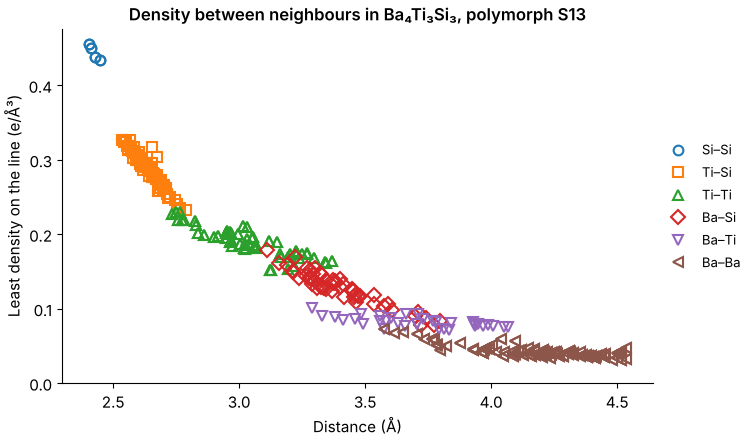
The least electron density on the straight line between each pair of neighbours, against their distance.

This is the density in e/Å³ along the densest contact of each pair of elements, against the share of the way from the first atom to the second.

| Share | Si–Si, 2.40 Å | Ti–Si, 2.54 Å | Ti–Ti, 2.77 Å | Ba–Si, 3.11 Å | Ba–Ti, 3.29 Å | Ba–Ba, 3.57 Å |
| --- | --- | --- | --- | --- | --- | --- |
| 0.15 | 9.56 | 9.64 | 9.03 | 14.5 | 11.2 | 7.46 |
| 0.20 | 2.41 | 5.83 | 4.79 | 3.82 | 3.08 | 2.35 |
| 0.25 | 0.839 | 2.85 | 2.12 | 1.82 | 1.55 | 1.25 |
| 0.30 | 0.537 | 1.31 | 0.933 | 1.05 | 0.86 | 0.654 |
| 0.35 | 0.481 | 0.65 | 0.472 | 0.59 | 0.458 | 0.325 |
| 0.40 | 0.464 | 0.404 | 0.307 | 0.337 | 0.249 | 0.163 |
| 0.45 | 0.456 | 0.333 | 0.248 | 0.219 | 0.151 | 0.0931 |
| 0.50 | 0.456 | 0.332 | 0.231 | 0.18 | 0.111 | 0.0731 |
| 0.55 | 0.463 | 0.359 | 0.239 | 0.189 | 0.101 | 0.0897 |
| 0.60 | 0.477 | 0.4 | 0.284 | 0.227 | 0.112 | 0.156 |
| 0.65 | 0.5 | 0.447 | 0.428 | 0.285 | 0.16 | 0.314 |
| 0.70 | 0.558 | 0.505 | 0.851 | 0.355 | 0.316 | 0.642 |
| 0.75 | 0.859 | 0.706 | 1.96 | 0.436 | 0.84 | 1.24 |
| 0.80 | 2.42 | 1.82 | 4.5 | 0.709 | 2.42 | 2.37 |
| 0.85 | 9.57 | 7.55 | 8.54 | 2.78 | 6.23 | 7.48 |

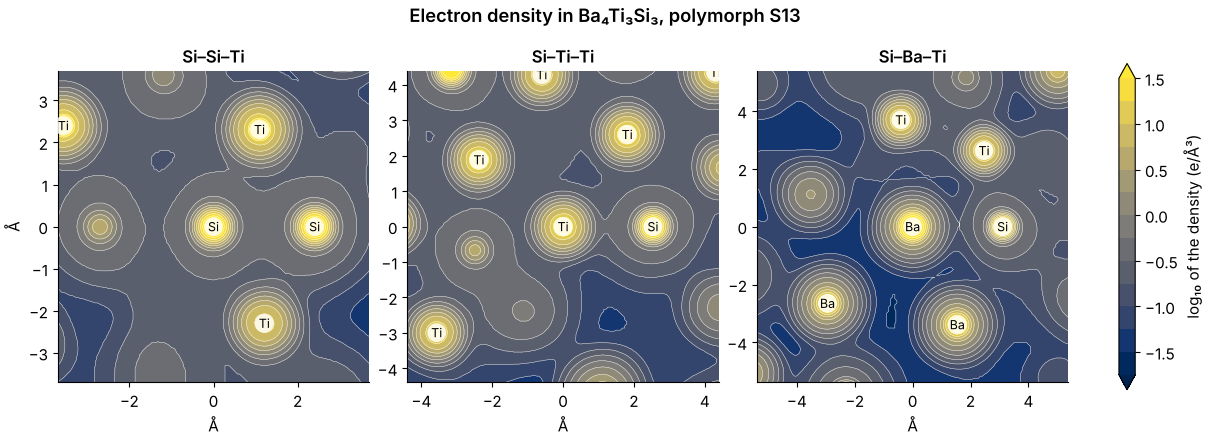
The density of all electrons in planes through Si–Si–Ti, Si–Ti–Ti and Si–Ba–Ti, with contours a quarter of a decade apart. Atoms within 0.35 Å of a plane are labelled.

The electron localisation function, ELF, is near 1 where electrons pair, 0.5 in a uniform gas, and near 0 between closed shells. It was found from the smooth valence orbitals on a grid of 48×80×120 points, so it is only qualitative near a nucleus, and means nothing inside the cores. These are its values along the same lines.

| Share | Si–Si | Ti–Si | Ti–Ti | Ba–Si | Ba–Ti | Ba–Ba |
| --- | --- | --- | --- | --- | --- | --- |
| 0.25 | 0.43 | 0.73 | 0.71 | 0.88 | 0.89 | 0.89 |
| 0.30 | 0.58 | 0.50 | 0.45 | 0.85 | 0.83 | 0.82 |
| 0.35 | 0.67 | 0.23 | 0.23 | 0.70 | 0.65 | 0.65 |
| 0.40 | 0.72 | 0.14 | 0.16 | 0.41 | 0.35 | 0.30 |
| 0.45 | 0.73 | 0.20 | 0.20 | 0.19 | 0.15 | 0.07 |
| 0.50 | 0.74 | 0.38 | 0.22 | 0.17 | 0.09 | 0.03 |
| 0.55 | 0.74 | 0.59 | 0.18 | 0.32 | 0.07 | 0.06 |
| 0.60 | 0.73 | 0.69 | 0.13 | 0.55 | 0.05 | 0.27 |
| 0.65 | 0.69 | 0.71 | 0.16 | 0.70 | 0.05 | 0.64 |
| 0.70 | 0.60 | 0.66 | 0.36 | 0.73 | 0.13 | 0.83 |
| 0.75 | 0.47 | 0.56 | 0.64 | 0.69 | 0.41 | 0.90 |

| Pair | Mean ELF where the density is least |
| --- | --- |
| Si–Si | 0.76 |
| Ti–Si | 0.25 |
| Ti–Ti | 0.31 |
| Ba–Si | 0.16 |
| Ba–Ti | 0.11 |
| Ba–Ba | 0.07 |

Only the outer shell of Si counts in this ELF, which raises it beside that element even where a bond is ionic. A high value there doesn't show covalent bonding.

Its maxima above 0.6 that lie over 0.45 Å from every nucleus mark bonding pairs, lone pairs, or the closed outer shell of an anion or a cation. One this close to a heavy atom can lie inside its core. In a void with almost no density the function is unreliable. This is the highest beside each site.

| Nearest site | ELF | Fractional position | Distance (Å) | Next nearest | Its distance (Å) |
| --- | --- | --- | --- | --- | --- |
| Ba14 | 0.92 | 0.896 0.238 0.842 | 0.85 | Ba12 | 3.70 |
| Ba9 | 0.91 | 0.792 0.512 0.850 | 0.86 | Ba18 | 3.86 |
| Ba2 | 0.91 | 0.375 0.700 0.842 | 0.86 | Ba24 | 4.02 |
| Ba21 | 0.91 | 0.312 0.025 0.817 | 0.81 | Ba16 | 3.75 |
| Ba22 | 0.91 | 0.625 0.275 0.075 | 0.82 | Si13 | 2.94 |
| Ba1 | 0.91 | 0.042 0.112 0.033 | 0.83 | Ba22 | 3.58 |
| Ba5 | 0.91 | 0.854 0.788 0.100 | 0.82 | Si10 | 2.96 |
| Ba23 | 0.91 | 0.875 0.525 0.167 | 0.86 | Si13 | 2.96 |
| Ba11 | 0.91 | 0.375 0.988 0.183 | 0.81 | Si4 | 2.92 |
| Ba7 | 0.91 | 0.396 0.612 0.258 | 0.82 | Ba3 | 2.83 |
| Ba6 | 0.91 | 0.771 0.912 0.867 | 0.81 | Si1 | 3.32 |
| Ba10 | 0.91 | 0.229 0.750 0.083 | 0.80 | Si4 | 3.00 |
| Ba17 | 0.91 | 0.062 0.325 0.092 | 0.84 | Ba1 | 3.55 |
| Ba13 | 0.91 | 0.562 0.562 0.025 | 0.79 | Si10 | 3.21 |
| Ba19 | 0.91 | 0.958 0.025 0.217 | 0.82 | Si4 | 2.88 |
| Ba18 | 0.91 | 0.292 0.362 0.833 | 0.84 | Ba12 | 3.71 |
| Ba24 | 0.91 | 0.667 0.925 0.667 | 0.81 | Ti17 | 2.99 |
| Ba12 | 0.91 | 0.000 0.375 0.675 | 0.79 | Ti16 | 3.18 |
| Ba8 | 0.90 | 0.083 0.712 0.692 | 0.83 | Si2 | 3.32 |
| Ba15 | 0.90 | 0.250 0.275 0.242 | 0.85 | Si16 | 2.95 |
| Ba16 | 0.90 | 0.958 0.100 0.683 | 0.83 | Si11 | 3.17 |
| Ba4 | 0.90 | 0.458 0.600 0.683 | 0.82 | Si2 | 3.10 |
| Ba3 | 0.90 | 0.562 0.725 0.292 | 0.79 | Si9 | 2.86 |
| Ba20 | 0.90 | 0.542 0.312 0.683 | 0.84 | Si17 | 3.25 |
| Si16 | 0.90 | 0.458 0.125 0.300 | 1.09 | Ti9 | 2.18 |
| Si13 | 0.90 | 0.646 0.325 0.158 | 1.02 | Ba22 | 2.64 |
| Si7 | 0.89 | 0.938 0.625 0.308 | 1.08 | Ti18 | 2.12 |
| Si4 | 0.89 | 0.083 0.800 0.167 | 1.04 | Ba10 | 2.60 |
| Si10 | 0.85 | 0.917 0.600 0.058 | 1.07 | Ba23 | 2.73 |
| Si1 | 0.84 | 0.500 0.000 0.042 | 1.13 | Ba1 | 2.92 |
| Si17 | 0.84 | 0.583 0.425 0.550 | 1.05 | Ti8 | 1.96 |
| Ti13 | 0.84 | 0.625 0.362 0.358 | 0.52 | Ti14 | 2.25 |
| Si8 | 0.84 | 0.083 0.925 0.550 | 1.06 | Ti17 | 1.98 |
| Si18 | 0.84 | 0.125 0.075 0.392 | 1.01 | Ti9 | 1.89 |
| Ti10 | 0.84 | 0.062 0.188 0.483 | 0.53 | Si11 | 2.27 |
| Ti3 | 0.84 | 0.271 0.638 0.400 | 0.50 | Si9 | 2.32 |
| Ti4 | 0.83 | 0.125 0.862 0.358 | 0.47 | Ti5 | 2.29 |
| Ti6 | 0.83 | 0.292 0.388 0.417 | 0.49 | Si12 | 2.23 |
| Ti1 | 0.83 | 0.604 0.650 0.450 | 0.50 | Si9 | 2.26 |
| Ti8 | 0.83 | 0.354 0.475 0.550 | 0.52 | Si2 | 2.48 |
| Si12 | 0.83 | 0.292 0.262 0.400 | 1.01 | Ti6 | 1.94 |
| Ti12 | 0.83 | 0.792 0.138 0.400 | 0.51 | Si18 | 2.21 |
| Ti18 | 0.83 | 0.917 0.512 0.400 | 0.50 | Si15 | 2.29 |
| Ti15 | 0.83 | 0.792 0.888 0.417 | 0.51 | Si3 | 2.22 |
| Ti17 | 0.83 | 0.854 0.975 0.550 | 0.53 | Si11 | 2.49 |
| Ti9 | 0.83 | 0.333 0.012 0.425 | 0.49 | Si8 | 2.32 |
| Ti5 | 0.83 | 0.104 0.812 0.500 | 0.49 | Si2 | 2.34 |
| Si9 | 0.83 | 0.604 0.588 0.392 | 1.01 | Ti1 | 2.06 |
| Ti14 | 0.83 | 0.604 0.325 0.500 | 0.51 | Si17 | 2.37 |
| Ti7 | 0.83 | 0.438 0.838 0.542 | 0.51 | Si2 | 2.45 |
| Ti11 | 0.83 | 0.438 0.125 0.517 | 0.46 | Si14 | 2.27 |
| Ti16 | 0.83 | 0.979 0.338 0.542 | 0.47 | Si14 | 2.45 |
| Ti2 | 0.83 | 0.000 0.588 0.508 | 0.48 | Ti3 | 2.40 |
| Si14 | 0.83 | 0.396 0.238 0.550 | 0.99 | Ti11 | 2.05 |
| Si2 | 0.83 | 0.208 0.612 0.592 | 1.10 | Ti2 | 2.32 |
| Si11 | 0.83 | 0.771 0.238 0.558 | 1.00 | Ti16 | 2.17 |
| Si3 | 0.83 | 0.771 0.750 0.408 | 1.06 | Ti1 | 1.89 |
| Si6 | 0.83 | 0.458 0.762 0.392 | 0.99 | Ti1 | 2.07 |
| Si15 | 0.83 | 0.979 0.262 0.392 | 1.01 | Ti10 | 1.96 |
| Si5 | 0.83 | 0.896 0.738 0.550 | 1.01 | Ti2 | 2.01 |

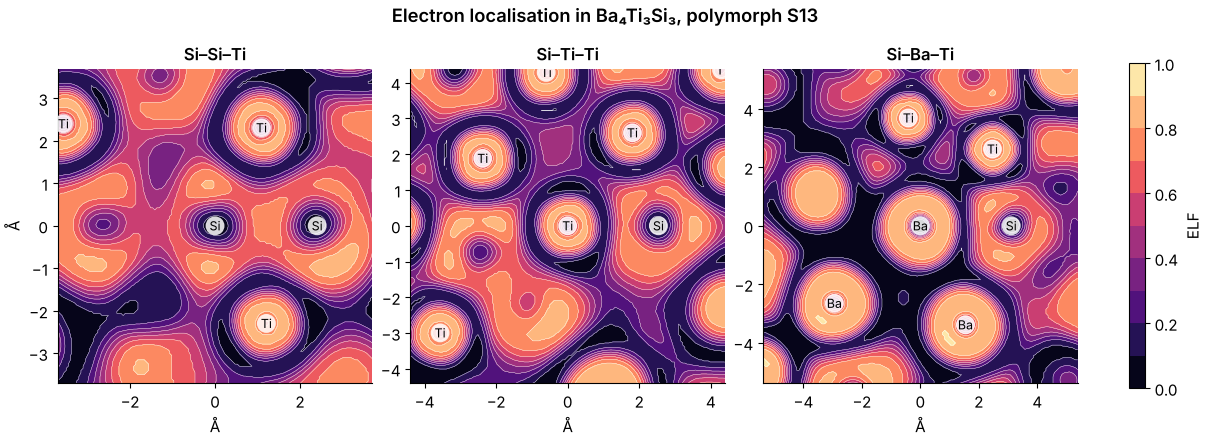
The electron localisation function of the valence electrons in planes through Si–Si–Ti, Si–Ti–Ti and Si–Ba–Ti. Atoms within 0.35 Å of a plane are labelled, and values inside their cores mean nothing. Any specks or ragged edges where the density is low are numerical noise.

VASP averages an electron's electrostatic energy in the smooth density over a small sphere round each nucleus. Between atoms of one element, a lower energy tends to bind the core electrons more tightly. It isn't a core level, which also feels exchange and correlation, and the true shape of the atom's own shells inside its sphere. So calculated core levels can split by more or less. These are VASP's values in eV, with the atoms in order of atomic number.

```
 average (electrostatic) potential at core
       1 -85.8440       2 -85.7883       3 -86.0266       4 -86.1928       5 -85.8971
       6 -85.8282       7 -86.1649       8 -85.7982       9 -85.8562      10 -85.8464
      11 -85.7905      12 -86.0627      13 -86.3423      14 -85.8575      15 -85.7917
      16 -86.3033      17 -85.7961      18 -85.8658      19-103.5075      20-103.4251
      21-103.4099      22-103.4889      23-103.4192      24-103.5065      25-103.5344
      26-103.4919      27-103.6990      28-103.4813      29-103.4496      30-103.4014
      31-103.5289      32-103.4005      33-103.5447      34-103.5189      35-103.4695
      36-103.6008      37 -88.5544      38 -88.7084      39 -87.5933      40 -88.0621
      41 -88.2929      42 -88.5444      43 -88.0609      44 -88.0791      45 -88.6225
      46 -88.2872      47 -88.3799      48 -88.3713      49 -88.5629      50 -88.5874
      51 -87.7696      52 -88.0385      53 -88.5072      54 -88.8546      55 -88.1216
      56 -87.9659      57 -88.5342      58 -88.4261      59 -88.2446      60 -88.3448
```

| Site | Energy at the core (eV) | Below the element's mean (eV) | Madelung potential of the Bader charges (V) |
| --- | --- | --- | --- |
| Ba1 | -88.554 | +0.24 | -1.02 |
| Ba2 | -88.708 | +0.40 | +2.57 |
| Ba3 | -87.593 | -0.72 | -9.83 |
| Ba4 | -88.062 | -0.25 | -3.23 |
| Ba5 | -88.293 | -0.02 | -5.99 |
| Ba6 | -88.544 | +0.23 | -2.34 |
| Ba7 | -88.061 | -0.25 | -5.84 |
| Ba8 | -88.079 | -0.23 | -3.14 |
| Ba9 | -88.623 | +0.31 | +1.72 |
| Ba10 | -88.287 | -0.03 | -6.48 |
| Ba11 | -88.380 | +0.07 | -5.59 |
| Ba12 | -88.371 | +0.06 | +1.51 |
| Ba13 | -88.563 | +0.25 | -3.02 |
| Ba14 | -88.587 | +0.27 | +1.27 |
| Ba15 | -87.770 | -0.54 | -9.88 |
| Ba16 | -88.038 | -0.27 | -3.51 |
| Ba17 | -88.507 | +0.19 | -2.66 |
| Ba18 | -88.855 | +0.54 | +3.86 |
| Ba19 | -88.122 | -0.19 | -6.11 |
| Ba20 | -87.966 | -0.35 | -3.26 |
| Ba21 | -88.534 | +0.22 | +2.25 |
| Ba22 | -88.426 | +0.11 | -2.43 |
| Ba23 | -88.245 | -0.07 | -6.24 |
| Ba24 | -88.345 | +0.03 | +1.54 |
| Ti1 | -103.507 | +0.01 | -17.47 |
| Ti2 | -103.425 | -0.07 | -9.95 |
| Ti3 | -103.410 | -0.08 | -14.05 |
| Ti4 | -103.489 | 0.00 | -15.02 |
| Ti5 | -103.419 | -0.07 | -16.62 |
| Ti6 | -103.507 | +0.01 | -12.51 |
| Ti7 | -103.534 | +0.04 | -10.30 |
| Ti8 | -103.492 | 0.00 | -10.25 |
| Ti9 | -103.699 | +0.21 | -14.82 |
| Ti10 | -103.481 | -0.01 | -17.67 |
| Ti11 | -103.450 | -0.04 | -10.07 |
| Ti12 | -103.401 | -0.09 | -14.11 |
| Ti13 | -103.529 | +0.04 | -15.38 |
| Ti14 | -103.400 | -0.09 | -16.62 |
| Ti15 | -103.545 | +0.05 | -12.20 |
| Ti16 | -103.519 | +0.03 | -10.18 |
| Ti17 | -103.469 | -0.02 | -10.34 |
| Ti18 | -103.601 | +0.11 | -15.21 |
| Si1 | -85.844 | -0.10 | +12.61 |
| Si2 | -85.788 | -0.16 | +13.52 |
| Si3 | -86.027 | +0.08 | +6.02 |
| Si4 | -86.193 | +0.25 | +6.20 |
| Si5 | -85.897 | -0.05 | +11.65 |
| Si6 | -85.828 | -0.12 | +11.97 |
| Si7 | -86.165 | +0.22 | +2.91 |
| Si8 | -85.798 | -0.15 | +12.44 |
| Si9 | -85.856 | -0.09 | +11.65 |
| Si10 | -85.846 | -0.10 | +13.20 |
| Si11 | -85.790 | -0.16 | +13.09 |
| Si12 | -86.063 | +0.12 | +6.54 |
| Si13 | -86.342 | +0.39 | +6.30 |
| Si14 | -85.858 | -0.09 | +11.82 |
| Si15 | -85.792 | -0.16 | +11.72 |
| Si16 | -86.303 | +0.36 | +2.96 |
| Si17 | -85.796 | -0.15 | +12.73 |
| Si18 | -85.866 | -0.08 | +11.60 |

The Madelung potentials are Ewald sums over point charges at the other nuclei. A higher one binds electrons more tightly, but it leaves out the atom's own charge and the shapes of its neighbours, so it need not follow small shifts. Their energy, E = ½ Σ qV, is -5.25 eV per atom with the Bader charges.
